# Local structure and the atoms' vibrations: Y3Ga5B8O24, polymorph F2

The nominal charges in Y3Ga5B8O24 are Y +3, Ga +3, B +3 and O -2.

The phonons here are calculated in the learned interatomic potential that was used for the structure search.

Total scattering and X-ray absorption fine structure see distances between atoms, blurred by vibration. Neighbours tend to move together, so the blur is less than their separate motions would give. For two atoms joined by the unit vector d, the mean square relative displacement is σ² = d·U₁·d + d·U₂·d − 2⟨(d·u₁)(d·u₂)⟩, where U is an atom's own mean square displacement and the last term is summed over all the phonons with their phases.

Polymorph F2's values are those of ordering F2-1 (C2, 40 atoms) alone. It stands for 100% of the weight at 300 K, which is its own and that of any other orderings that weren't calculated and are assigned to it. It is periodic, so disorder among the sites isn't included.

## Polymorph F2

The phonons are the learned potential's, from a supercell of 3560 atoms and a mesh of 8×8×8 wave vectors. Distances are those of its static structure, with no thermal expansion.

### Near contacts

Each row is a set of contacts that symmetry makes equal, in the first shell of its two elements. Two elements are listed if their shortest distance is within 1.25 times the larger of their nearest-neighbour distances. A shell ends at the widest gap in their distances that begins within 1.35 times the shortest. σ² is in Å². The last column is the share of the two atoms' separate motion at 300 K that their moving together removes.

| Pair | Length (Å) | In the primitive cell | σ² at 20 K | σ² at 100 K | σ² at 200 K | σ² at 300 K | σ² at 450 K | σ² at 600 K | Correlation |
| --- | --- | --- | --- | --- | --- | --- | --- | --- | --- |
| B–O | 1.357 | 2 | 0.0020 | 0.0020 | 0.0021 | 0.0021 | 0.0022 | 0.0023 | 80% |
| B–O | 1.358 | 2 | 0.0020 | 0.0020 | 0.0020 | 0.0021 | 0.0021 | 0.0023 | 75% |
| B–O | 1.364 | 2 | 0.0021 | 0.0021 | 0.0021 | 0.0021 | 0.0022 | 0.0024 | 79% |
| B–O | 1.365 | 2 | 0.0021 | 0.0021 | 0.0021 | 0.0021 | 0.0022 | 0.0024 | 73% |
| B–O | 1.368 | 2 | 0.0021 | 0.0021 | 0.0021 | 0.0022 | 0.0023 | 0.0024 | 78% |
| B–O | 1.368 | 2 | 0.0021 | 0.0021 | 0.0021 | 0.0022 | 0.0023 | 0.0024 | 82% |
| B–O | 1.368 | 2 | 0.0021 | 0.0021 | 0.0021 | 0.0021 | 0.0022 | 0.0024 | 72% |
| B–O | 1.375 | 2 | 0.0022 | 0.0022 | 0.0022 | 0.0022 | 0.0024 | 0.0026 | 79% |
| B–O | 1.380 | 2 | 0.0022 | 0.0022 | 0.0022 | 0.0022 | 0.0024 | 0.0026 | 79% |
| B–O | 1.383 | 2 | 0.0022 | 0.0022 | 0.0022 | 0.0023 | 0.0024 | 0.0026 | 74% |
| B–O | 1.387 | 2 | 0.0022 | 0.0022 | 0.0022 | 0.0023 | 0.0024 | 0.0026 | 70% |
| B–O | 1.387 | 2 | 0.0022 | 0.0023 | 0.0023 | 0.0023 | 0.0025 | 0.0027 | 77% |
| Ga–O | 1.923 | 2 | 0.0024 | 0.0025 | 0.0029 | 0.0034 | 0.0044 | 0.0056 | 69% |
| Ga–O | 1.933 | 2 | 0.0026 | 0.0027 | 0.0031 | 0.0037 | 0.0048 | 0.0061 | 66% |
| Ga–O | 1.937 | 2 | 0.0026 | 0.0027 | 0.0031 | 0.0037 | 0.0048 | 0.0061 | 64% |
| Ga–O | 1.943 | 2 | 0.0025 | 0.0026 | 0.0030 | 0.0036 | 0.0046 | 0.0058 | 66% |
| Ga–O | 1.963 | 2 | 0.0027 | 0.0028 | 0.0032 | 0.0039 | 0.0052 | 0.0065 | 59% |
| Ga–O | 1.969 | 2 | 0.0028 | 0.0029 | 0.0034 | 0.0042 | 0.0055 | 0.0070 | 62% |
| Ga–O | 1.971 | 2 | 0.0028 | 0.0030 | 0.0035 | 0.0043 | 0.0058 | 0.0073 | 58% |
| Ga–O | 1.972 | 2 | 0.0028 | 0.0029 | 0.0034 | 0.0041 | 0.0055 | 0.0070 | 58% |
| Ga–O | 1.974 | 2 | 0.0029 | 0.0032 | 0.0041 | 0.0052 | 0.0070 | 0.0090 | 61% |
| Ga–O | 1.978 | 2 | 0.0028 | 0.0029 | 0.0035 | 0.0043 | 0.0057 | 0.0072 | 64% |
| Ga–O | 1.985 | 2 | 0.0028 | 0.0030 | 0.0035 | 0.0043 | 0.0058 | 0.0073 | 62% |
| Ga–O | 2.006 | 2 | 0.0030 | 0.0032 | 0.0039 | 0.0048 | 0.0065 | 0.0084 | 52% |
| Ga–O | 2.016 | 2 | 0.0030 | 0.0032 | 0.0040 | 0.0050 | 0.0068 | 0.0087 | 54% |
| Ga–O | 2.019 | 2 | 0.0031 | 0.0033 | 0.0040 | 0.0051 | 0.0069 | 0.0088 | 49% |
| Ga–O | 2.052 | 2 | 0.0033 | 0.0037 | 0.0048 | 0.0062 | 0.0085 | 0.0110 | 42% |
| Y–O | 2.153 | 2 | 0.0023 | 0.0024 | 0.0026 | 0.0031 | 0.0039 | 0.0049 | 76% |
| Y–O | 2.198 | 2 | 0.0025 | 0.0026 | 0.0029 | 0.0034 | 0.0045 | 0.0056 | 75% |
| Y–O | 2.211 | 2 | 0.0027 | 0.0028 | 0.0032 | 0.0039 | 0.0052 | 0.0066 | 77% |
| Y–O | 2.231 | 2 | 0.0026 | 0.0028 | 0.0032 | 0.0040 | 0.0053 | 0.0067 | 69% |
| Y–O | 2.325 | 2 | 0.0032 | 0.0035 | 0.0044 | 0.0055 | 0.0076 | 0.0097 | 61% |
| Y–O | 2.332 | 2 | 0.0032 | 0.0035 | 0.0043 | 0.0055 | 0.0075 | 0.0096 | 58% |
| Y–O | 2.359 | 2 | 0.0035 | 0.0039 | 0.0050 | 0.0065 | 0.0090 | 0.0116 | 55% |
| Y–O | 2.370 | 2 | 0.0036 | 0.0040 | 0.0051 | 0.0067 | 0.0093 | 0.0120 | 57% |
| Y–O | 2.419 | 2 | 0.0038 | 0.0044 | 0.0059 | 0.0079 | 0.0111 | 0.0144 | 50% |

Where a shell is narrow, a measurement sees its thermal σ² and the static variance of its lengths added together. By kind, and split at any gap of over 0.2 Å, these are:

| Pair | Contacts in the primitive cell | Mean length (Å) | Static variance (Å²) | Thermal σ² at 20 K (Å²) | At 300 K | Range of lengths (Å) | Range of σ² at 300 K |
| --- | --- | --- | --- | --- | --- | --- | --- |
| B–O | 24 | 1.372 | 0.0001 | 0.0021 | 0.0022 | 1.357 to 1.387 | 0.0021 to 0.0023 |
| Ga–O | 30 | 1.976 | 0.0012 | 0.0028 | 0.0044 | 1.923 to 2.052 | 0.0034 to 0.0062 |
| Y–O | 18 | 2.289 | 0.0075 | 0.0031 | 0.0052 | 2.153 to 2.419 | 0.0031 to 0.0079 |

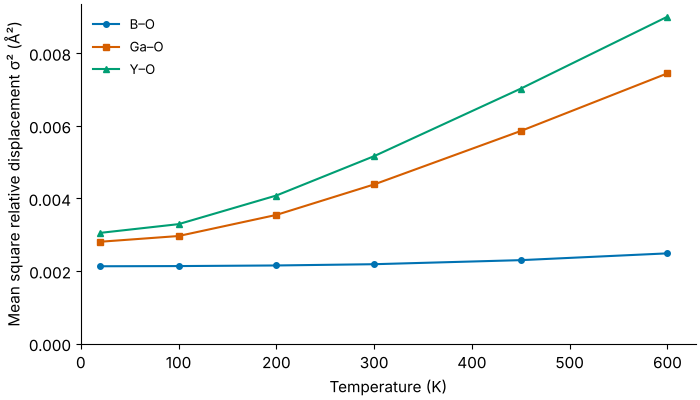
The mean σ² of each kind of near contact in F2. A stiff bond has a small value that rises slowly.

### Pair distribution

Every pair within 13.5 Å adds a Gaussian of variance σ² at its distance. With ρᵢⱼ(r) the pairs of two elements per Å and per atom, each counted from both of its atoms, ρ the atoms per Å³ and w an element's weight, G(r) = Σ wᵢ·wⱼ·ρᵢⱼ(r)/(⟨w⟩²·r) − 4πr·ρ. Here ρ = 1/9.897. For X-rays w is taken as the atomic number, and for neutrons it is the natural element's scattering length in pymatgen's table. At 300 K, in 1/Å²:

| r (Å) | X-rays | neutrons |
| --- | --- | --- |
| 1.20 | −1.52 | −1.51 |
| 1.30 | −1.02 | 0.47 |
| 1.40 | −0.28 | 3.26 |
| 1.50 | −1.86 | −1.74 |
| 1.60 | −2.03 | −2.03 |
| 1.70 | −2.16 | −2.16 |
| 1.80 | −1.95 | −2.04 |
| 1.90 | 1.79 | 0.71 |
| 2.00 | 3.26 | 1.77 |
| 2.10 | −0.43 | −1.09 |
| 2.20 | −0.17 | −1.04 |
| 2.30 | 0.11 | 0.27 |
| 2.40 | −0.25 | 0.59 |
| 2.50 | −2.15 | −1.65 |
| 2.60 | −2.66 | −1.97 |
| 2.70 | −2.39 | −1.18 |
| 2.80 | −1.89 | −0.13 |
| 2.90 | −0.83 | 1.15 |
| 3.00 | 1.12 | 2.83 |
| 3.10 | 2.56 | 2.79 |
| 3.20 | 1.10 | 0.71 |
| 3.30 | −0.48 | −0.37 |
| 3.40 | −1.19 | −0.33 |
| 3.50 | −0.64 | −0.24 |
| 3.60 | 0.72 | −0.03 |
| 3.70 | 3.08 | 0.85 |
| 3.80 | 3.14 | 1.40 |
| 3.90 | 0.58 | 0.90 |
| 4.00 | −0.46 | 0.30 |
| 4.10 | 1.31 | 0.96 |
| 4.20 | 2.47 | 0.98 |
| 4.30 | 1.50 | −0.39 |
| 4.40 | 0.10 | −1.40 |
| 4.50 | −1.86 | −2.04 |
| 4.60 | −2.23 | −1.64 |
| 4.70 | −0.20 | −0.11 |
| 4.80 | 1.64 | 0.74 |
| 4.90 | −0.57 | 0.09 |
| 5.00 | −2.81 | −0.77 |
| 5.10 | −2.54 | −1.26 |
| 5.20 | −1.56 | −1.47 |
| 5.30 | −1.26 | −1.40 |
| 5.40 | −1.66 | −1.51 |
| 5.50 | −1.84 | −1.23 |
| 5.60 | −0.75 | −0.15 |
| 5.70 | 1.09 | 0.99 |
| 5.80 | 1.62 | 1.00 |
| 5.90 | 1.94 | 0.95 |
| 6.00 | 4.23 | 2.25 |
| 6.10 | 3.79 | 2.53 |
| 6.20 | 0.98 | 1.41 |
| 6.30 | 1.18 | 1.52 |
| 6.40 | 1.62 | 1.65 |
| 6.50 | −0.05 | 0.47 |
| 6.60 | −1.81 | −0.84 |
| 6.70 | −2.25 | −1.22 |
| 6.80 | −2.36 | −1.32 |
| 6.90 | −2.00 | −0.82 |
| 7.00 | −0.69 | 0.43 |
| 7.10 | −0.03 | 0.62 |
| 7.20 | −1.33 | −0.94 |
| 7.30 | −0.93 | −1.62 |
| 7.40 | 2.96 | 0.27 |
| 7.50 | 4.30 | 1.76 |
| 7.60 | 1.11 | 0.77 |
| 7.70 | −2.09 | −1.36 |
| 7.80 | −3.46 | −2.74 |
| 7.90 | −2.51 | −2.24 |
| 8.00 | −1.13 | −1.02 |

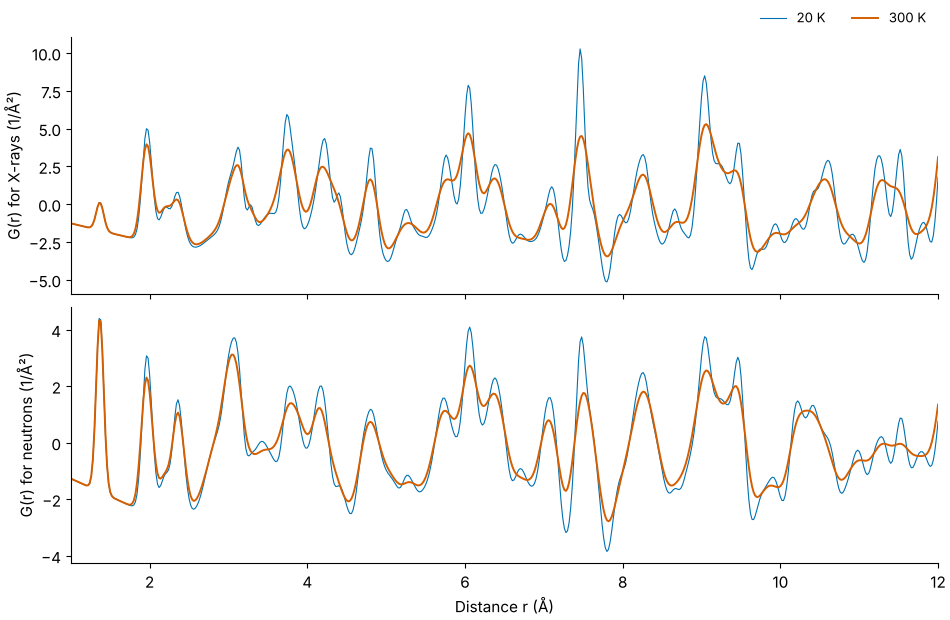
The reduced pair distribution function of F2 at 20 and 300 K, weighted for X-rays and for neutrons. The peaks' widths come from harmonic vibration alone, with no instrument's blur.

### Kinetic energies and isotopes

An atom's kinetic energy K is half of its share of every mode's energy, and its mean force constant is its mass times its mean square angular frequency. K exceeds the classical 3kT/2 by an amount that, when hot, goes as the force constant over the mass, so among one element's sites the stiffest draws the heavy isotopes most. Modes too soft to count elsewhere are given their classical energy here. For a nominal isotope one unit heavier than the element's mean mass m, whether or not it has one, ln β = (K/kT − 3/2)/(m + 1), to first order in the mass. For the first site below at 300 K that is (90.729/25.852 − 1.5)/(10.81 + 1) = 170.16×10⁻³. Between two phases at equilibrium the difference of their 1000 ln β is the vibrational part of the fractionation, per thousand. In the heaviest elements the nucleus's size matters more.

| Element | Atoms | Nearest neighbour (Å) | K at 20 K (meV) | K at 300 K | K at 600 K | Force constant (N/m) | 1000 ln β at 300 K | At 600 K |
| --- | --- | --- | --- | --- | --- | --- | --- | --- |
| B | 2 | 1.364 | 85.399 | 90.729 | 110.832 | 648 | 170.16 | 54.49 |
| B | 2 | 1.357 | 87.234 | 92.509 | 112.278 | 681 | 175.99 | 56.86 |
| B | 2 | 1.365 | 85.655 | 90.638 | 110.603 | 641 | 169.86 | 54.12 |
| B | 2 | 1.375 | 83.668 | 89.017 | 109.414 | 615 | 164.55 | 52.17 |
| O | 2 | 1.368 | 50.576 | 61.996 | 91.276 | 377 | 52.83 | 15.61 |
| O | 2 | 1.365 | 49.992 | 61.746 | 91.104 | 372 | 52.26 | 15.41 |
| O | 2 | 1.357 | 49.830 | 61.958 | 91.276 | 378 | 52.75 | 15.61 |
| O | 2 | 1.368 | 49.659 | 61.904 | 91.245 | 376 | 52.62 | 15.57 |
| O | 2 | 1.358 | 51.247 | 63.249 | 92.184 | 405 | 55.68 | 16.64 |
| O | 2 | 1.364 | 48.854 | 60.973 | 90.669 | 361 | 50.50 | 14.92 |
| O | 2 | 1.387 | 49.814 | 61.186 | 90.621 | 356 | 50.99 | 14.87 |
| O | 2 | 1.387 | 46.979 | 59.317 | 89.493 | 325 | 46.74 | 13.58 |
| O | 2 | 1.375 | 47.933 | 60.147 | 90.075 | 342 | 48.63 | 14.24 |
| O | 2 | 1.368 | 49.217 | 61.324 | 90.864 | 366 | 51.31 | 15.14 |
| O | 2 | 1.380 | 47.963 | 60.315 | 90.172 | 345 | 49.01 | 14.35 |
| O | 2 | 1.383 | 48.446 | 60.704 | 90.391 | 350 | 49.89 | 14.60 |
| Ga | 2 | 1.933 | 21.470 | 43.396 | 79.967 | 271 | 2.53 | 0.66 |
| Ga | 1 | 1.937 | 22.624 | 43.912 | 80.245 | 303 | 2.81 | 0.74 |
| Ga | 2 | 1.923 | 21.808 | 43.564 | 80.057 | 282 | 2.62 | 0.68 |
| Y | 1 | 2.153 | 19.418 | 43.118 | 79.840 | 329 | 1.87 | 0.49 |
| Y | 1 | 2.325 | 14.999 | 41.276 | 78.853 | 186 | 1.07 | 0.28 |
| Y | 1 | 2.211 | 16.161 | 41.768 | 79.114 | 224 | 1.29 | 0.34 |

## Limits

The motion is harmonic, so the peaks are symmetric. These values have no error bar of their own. With the force constants interpolated between the supercell's own wave vectors, F2 has imaginary modes down to 1.05i THz, which are left out of any sum that meets them. At q = (1, 0, 0) in the conventional cell's reciprocal axes, interpolation gives 1.05i THz, and a supercell that holds that wave vector gives 1.08i THz. So the structure may distort when cold, and values that hang on the lowest modes are unsure. No separate long-range electric term is added to the phonons, so the splitting of longitudinal from transverse optical modes is missing at Γ and rough near it. Neutrons are strongly absorbed by natural B, and that absorption is left out.
